# The melt: density, structure, diffusion, conductivity and viscosity: KV12Ag2Au9O36, polymorph S420

The nominal charges in KV12Ag2Au9O36 are K +1, V +5, Ag +1, Au +1 and O -2.

Classical molecular dynamics of the melt in a learned interatomic potential, with diffusion from mean squared displacements and viscosity from the Green–Kubo relation. A melt has no memory of a polymorph, so this holds for the composition. The box holds 240 atoms for 82 ps, so the melt cannot part into two liquids or lose a gas as a real one might, and diffusion in so small a box is somewhat too slow. The nuclei are classical, and the potential has no explicit electrons.

A box of 240 atoms was melted at 1840 K and drawn out into a cube. Copies were run at 1.05, 1.2 and 1.35 times 1180 K, a working value that was set from the runs on polymorph S420 and is not a melting point. Each settled for 12 ps and was measured for 20 ps at zero pressure, and then ran for 50 ps at its mean volume with a weak thermostat. The time step was 2 fs.

A run is left out if it swelled to over 2.5 times the volume of the crystal at rest, as when something boils off, or if its volume drifted steadily by over 6% from the first three tenths of the measured stretch to the last three. So is any run hotter than one that swelled.

| T (K) | Volume over the crystal's | Drift (%) | Kept |
| --- | --- | --- | --- |
| 1240 | 1.19 ± 0.02 | -0.3 | yes |
| 1420 | 1.15 ± 0.03 | 5.6 | yes |
| 1590 | 1.20 ± 0.04 | 8.4 | no |

At 1420 K the volume still changed by over 3%, so the values there are rough.

## Density and heat capacity

The enthalpy is measured from the crystal at rest, whose volume is 15.48 Å³ per atom. Errors are from five blocks, and are doubled, since a melt's blocks are correlated. The density is 1.66054 × 53.580/V, where 53.580 is the mean atomic mass.

| T set (K) | T found (K) | Enthalpy (meV/atom) | V (Å³/atom) | Density (g/cm³) |
| --- | --- | --- | --- | --- |
| 1240 | 1237 | 410.3 ± 6.1 | 18.44 ± 0.25 | 4.825 ± 0.065 |
| 1420 | 1422 | 462.2 ± 7.7 | 17.86 ± 0.43 | 4.981 ± 0.120 |

A melt that is still settling, or boiling, shows a drift. These are successive tenths of each measured stretch, as the enthalpy and V.

| Tenth | 1240 K | 1420 K |
| --- | --- | --- |
| 1 | 422.9, 18.47 | 453.4, 17.34 |
| 2 | 402.8, 18.04 | 455.4, 17.47 |
| 3 | 416.7, 18.41 | 456.9, 17.53 |
| 4 | 408.5, 18.75 | 452.1, 17.48 |
| 5 | 404.0, 18.79 | 462.9, 17.52 |
| 6 | 433.6, 18.89 | 462.9, 17.77 |
| 7 | 413.9, 18.32 | 464.4, 18.25 |
| 8 | 399.1, 18.49 | 462.8, 18.65 |
| 9 | 394.4, 18.38 | 475.6, 18.29 |
| 10 | 407.7, 17.89 | 475.4, 18.33 |

A straight line's slope is Σ (T − T̄) y / Σ (T − T̄)², with the temperatures found, and its error is from the points' errors or their scatter, whichever is larger. With y = ln V the expansion is -2.95/17112 = -172 ± 149 × 10⁻⁶/K, and with y the enthalpy the heat capacity is 4796/17112 = 0.2802 meV/K per atom, or 3.25 ± 0.62 k.

## Structure

g(r) is the density of one element's atoms at a distance r from another's, over their mean density. It was gathered in steps of 0.05 Å, and is printed in steps of 0.1 Å from the first that isn't empty.

At 1240 K:

| r (Å) | O–O | O–K | O–V | O–Ag | O–Au | K–K | K–V | K–Ag | K–Au | V–V | V–Ag | V–Au | Ag–Ag | Ag–Au | Au–Au |
| --- | --- | --- | --- | --- | --- | --- | --- | --- | --- | --- | --- | --- | --- | --- | --- |
| 1.15 | 0.11 | 0 | 0 | 0 | 0 | 0 | 0 | 0 | 0 | 0 | 0 | 0 | 0 | 0 | 0 |
| 1.25 | 0.13 | 0 | 0 | 0 | 0 | 0 | 0 | 0 | 0 | 0 | 0 | 0 | 0 | 0 | 0 |
| 1.35 | 0 | 0 | 0 | 0 | 0 | 0 | 0 | 0 | 0 | 0 | 0 | 0 | 0 | 0 | 0 |
| 1.45 | 0 | 0 | 0.10 | 0 | 0 | 0 | 0 | 0 | 0 | 0 | 0 | 0 | 0 | 0 | 0 |
| 1.55 | 0 | 0 | 3.69 | 0 | 0 | 0 | 0 | 0 | 0 | 0 | 0 | 0 | 0 | 0 | 0 |
| 1.65 | 0 | 0 | 9.40 | 0 | 0 | 0 | 0 | 0 | 0 | 0 | 0 | 0 | 0 | 0 | 0 |
| 1.75 | 0 | 0 | 9.88 | 0 | 0.02 | 0 | 0 | 0 | 0 | 0 | 0 | 0 | 0 | 0 | 0 |
| 1.85 | 0 | 0 | 6.17 | 0.02 | 0.61 | 0 | 0 | 0 | 0 | 0 | 0 | 0 | 0 | 0 | 0 |
| 1.95 | 0 | 0 | 2.35 | 0.20 | 2.36 | 0 | 0 | 0 | 0 | 0 | 0 | 0 | 0 | 0 | 0 |
| 2.05 | 0 | 0.01 | 0.63 | 0.88 | 2.73 | 0 | 0 | 0 | 0 | 0 | 0 | 0 | 0 | 0 | 0 |
| 2.15 | 0 | 0.04 | 0.22 | 1.86 | 1.52 | 0 | 0 | 0 | 0 | 0 | 0 | 0 | 0 | 0 | 0 |
| 2.25 | 0.06 | 0.27 | 0.10 | 2.35 | 0.78 | 0 | 0 | 0 | 0 | 0 | 0 | 0 | 0 | 0 | 0.01 |
| 2.35 | 0.19 | 0.56 | 0.06 | 2.28 | 0.48 | 0 | 0 | 0 | 0 | 0 | 0 | 0 | 0 | 0 | 0.07 |
| 2.45 | 0.60 | 1.09 | 0.06 | 1.89 | 0.40 | 0 | 0 | 0 | 0 | 0 | 0 | 0.02 | 0 | 0.21 | 0.98 |
| 2.55 | 1.42 | 1.68 | 0.06 | 1.66 | 0.34 | 0 | 0 | 0 | 0 | 0.01 | 0.01 | 0.09 | 0 | 0.64 | 3.90 |
| 2.65 | 2.40 | 1.74 | 0.07 | 1.31 | 0.40 | 0 | 0 | 0 | 0 | 0.04 | 0.04 | 0.23 | 0.12 | 1.22 | 6.49 |
| 2.75 | 2.93 | 2.14 | 0.09 | 1.14 | 0.40 | 0 | 0 | 0 | 0 | 0.13 | 0.30 | 0.37 | 0.35 | 1.59 | 7.04 |
| 2.85 | 2.86 | 1.86 | 0.12 | 1.08 | 0.53 | 0 | 0 | 0 | 0.02 | 0.26 | 0.61 | 0.55 | 0.44 | 1.67 | 5.88 |
| 2.95 | 2.27 | 1.64 | 0.15 | 0.93 | 0.57 | 0 | 0.05 | 0.10 | 0.02 | 0.50 | 0.72 | 0.82 | 0.81 | 1.47 | 4.73 |
| 3.05 | 1.67 | 1.60 | 0.23 | 0.87 | 0.65 | 0 | 0.14 | 0.38 | 0.08 | 1.11 | 1.16 | 1.07 | 0.66 | 1.47 | 3.63 |
| 3.15 | 1.19 | 1.33 | 0.32 | 0.93 | 0.71 | 0 | 0.34 | 0.17 | 0.08 | 1.83 | 1.59 | 1.26 | 0.53 | 1.06 | 3.00 |
| 3.25 | 0.87 | 1.12 | 0.45 | 0.88 | 0.80 | 0 | 0.75 | 0.25 | 0.31 | 2.40 | 1.75 | 1.41 | 0.91 | 1.43 | 2.29 |
| 3.35 | 0.77 | 1.07 | 0.54 | 0.77 | 0.86 | 0.32 | 1.14 | 0.31 | 0.31 | 2.69 | 1.96 | 1.52 | 0.86 | 0.96 | 2.08 |
| 3.45 | 0.69 | 1.24 | 0.68 | 0.90 | 0.87 | 0 | 1.64 | 0.66 | 0.28 | 2.58 | 2.08 | 1.52 | 0.96 | 0.99 | 1.74 |
| 3.55 | 0.67 | 1.08 | 0.78 | 0.86 | 0.94 | 0 | 2.22 | 0.55 | 0.42 | 1.89 | 2.25 | 1.45 | 0.70 | 1.11 | 1.57 |
| 3.65 | 0.67 | 0.90 | 0.92 | 0.90 | 0.94 | 0.26 | 2.24 | 0.59 | 0.69 | 0.95 | 2.24 | 1.24 | 1.38 | 0.96 | 1.38 |
| 3.75 | 0.70 | 0.83 | 0.99 | 0.99 | 0.92 | 1.00 | 2.43 | 1.06 | 0.56 | 0.39 | 2.32 | 0.93 | 0.81 | 0.99 | 1.38 |
| 3.85 | 0.75 | 0.87 | 1.05 | 0.88 | 0.98 | 0.23 | 2.27 | 1.07 | 0.58 | 0.28 | 1.96 | 0.84 | 0.83 | 0.81 | 1.27 |
| 3.95 | 0.80 | 0.96 | 1.20 | 0.96 | 0.95 | 0.91 | 2.41 | 0.68 | 0.40 | 0.28 | 1.66 | 0.77 | 1.18 | 0.90 | 1.18 |
| 4.05 | 0.81 | 0.99 | 1.22 | 0.99 | 0.92 | 0.65 | 2.69 | 0.75 | 0.69 | 0.34 | 1.43 | 0.80 | 1.08 | 0.75 | 1.20 |
| 4.15 | 0.78 | 0.91 | 1.33 | 1.02 | 0.98 | 0.20 | 2.24 | 1.33 | 0.81 | 0.48 | 1.07 | 0.70 | 1.18 | 0.79 | 1.16 |
| 4.25 | 0.75 | 0.99 | 1.38 | 1.15 | 1.03 | 0 | 1.95 | 0.92 | 0.68 | 0.49 | 1.13 | 0.76 | 0.54 | 0.86 | 1.15 |
| 4.35 | 0.79 | 0.99 | 1.46 | 1.08 | 1.07 | 1.30 | 1.94 | 1.17 | 0.66 | 0.60 | 1.01 | 0.79 | 0.88 | 0.70 | 1.23 |
| 4.45 | 0.81 | 1.11 | 1.45 | 1.20 | 1.12 | 1.06 | 1.59 | 0.98 | 0.77 | 0.70 | 0.95 | 0.77 | 0.89 | 0.88 | 1.19 |
| 4.55 | 0.86 | 1.17 | 1.39 | 1.20 | 1.14 | 0.85 | 1.38 | 1.11 | 0.62 | 0.83 | 0.85 | 0.81 | 0.85 | 0.77 | 1.43 |
| 4.65 | 0.90 | 1.04 | 1.27 | 1.22 | 1.11 | 0.33 | 1.16 | 0.81 | 0.75 | 0.87 | 0.86 | 0.83 | 1.10 | 0.71 | 1.39 |
| 4.75 | 0.95 | 1.22 | 1.13 | 1.25 | 1.09 | 0.32 | 1.02 | 1.01 | 0.71 | 0.99 | 0.79 | 0.87 | 1.05 | 0.78 | 1.42 |
| 4.85 | 1.04 | 1.16 | 1.03 | 1.24 | 1.03 | 1.05 | 0.86 | 0.86 | 0.64 | 0.94 | 0.87 | 0.86 | 0.79 | 0.87 | 1.42 |
| 4.95 | 1.06 | 1.30 | 0.91 | 1.26 | 0.99 | 0.86 | 0.89 | 0.86 | 0.76 | 1.08 | 0.85 | 0.93 | 1.07 | 0.78 | 1.59 |
| 5.05 | 1.13 | 1.32 | 0.88 | 1.20 | 0.97 | 0.97 | 0.90 | 1.04 | 0.78 | 1.11 | 0.86 | 0.87 | 1.14 | 0.87 | 1.58 |
| 5.15 | 1.17 | 1.33 | 0.88 | 1.10 | 0.91 | 0.26 | 1.04 | 1.23 | 0.66 | 1.15 | 0.81 | 0.88 | 1.20 | 0.81 | 1.62 |
| 5.25 | 1.19 | 1.32 | 0.85 | 1.02 | 0.89 | 1.02 | 0.89 | 0.74 | 0.74 | 1.11 | 0.88 | 0.94 | 0.51 | 0.98 | 1.55 |
| 5.35 | 1.20 | 1.25 | 0.85 | 0.97 | 0.91 | 0.98 | 0.83 | 0.80 | 0.80 | 1.15 | 0.90 | 0.97 | 0.95 | 0.96 | 1.55 |
| 5.45 | 1.19 | 1.16 | 0.86 | 1.01 | 0.89 | 0.60 | 0.87 | 0.59 | 0.64 | 1.18 | 0.85 | 0.99 | 0.89 | 0.97 | 1.49 |
| 5.55 | 1.16 | 1.05 | 0.86 | 0.88 | 0.93 | 0.57 | 0.82 | 0.86 | 0.71 | 1.15 | 0.89 | 0.98 | 1.00 | 0.93 | 1.50 |
| 5.65 | 1.10 | 1.01 | 0.88 | 0.84 | 0.91 | 1.00 | 0.85 | 0.69 | 0.78 | 1.24 | 0.86 | 1.00 | 0.77 | 1.02 | 1.31 |
| 5.75 | 1.05 | 1.05 | 0.91 | 0.93 | 0.94 | 0.21 | 0.94 | 0.61 | 0.89 | 1.16 | 0.95 | 1.02 | 0.72 | 1.08 | 1.21 |
| 5.85 | 1.02 | 0.99 | 0.91 | 0.90 | 0.96 | 0.52 | 0.90 | 0.80 | 0.89 | 1.16 | 0.94 | 1.04 | 1.00 | 1.10 | 1.10 |
| 5.95 | 0.99 | 0.98 | 0.94 | 0.86 | 0.95 | 0.50 | 0.90 | 0.85 | 1.04 | 1.15 | 0.98 | 1.06 | 1.02 | 0.99 | 1.15 |

At 1420 K:

| r (Å) | O–O | O–K | O–V | O–Ag | O–Au | K–K | K–V | K–Ag | K–Au | V–V | V–Ag | V–Au | Ag–Ag | Ag–Au | Au–Au |
| --- | --- | --- | --- | --- | --- | --- | --- | --- | --- | --- | --- | --- | --- | --- | --- |
| 1.45 | 0 | 0 | 0.11 | 0 | 0 | 0 | 0 | 0 | 0 | 0 | 0 | 0 | 0 | 0 | 0 |
| 1.55 | 0 | 0 | 3.54 | 0 | 0 | 0 | 0 | 0 | 0 | 0 | 0 | 0 | 0 | 0 | 0 |
| 1.65 | 0 | 0 | 8.88 | 0 | 0 | 0 | 0 | 0 | 0 | 0 | 0 | 0 | 0 | 0 | 0 |
| 1.75 | 0 | 0 | 9.59 | 0 | 0.03 | 0 | 0 | 0 | 0 | 0 | 0 | 0 | 0 | 0 | 0 |
| 1.85 | 0 | 0 | 5.95 | 0.03 | 0.82 | 0 | 0 | 0 | 0 | 0 | 0 | 0 | 0 | 0 | 0 |
| 1.95 | 0 | 0 | 2.32 | 0.31 | 2.60 | 0 | 0 | 0 | 0 | 0 | 0 | 0 | 0 | 0 | 0 |
| 2.05 | 0 | 0.02 | 0.72 | 0.87 | 2.80 | 0 | 0 | 0 | 0 | 0 | 0 | 0 | 0 | 0 | 0 |
| 2.15 | 0.02 | 0.04 | 0.25 | 1.79 | 1.68 | 0 | 0 | 0 | 0 | 0 | 0 | 0 | 0 | 0 | 0 |
| 2.25 | 0.08 | 0.20 | 0.11 | 2.12 | 0.83 | 0 | 0 | 0 | 0 | 0 | 0 | 0 | 0 | 0 | 0.01 |
| 2.35 | 0.25 | 0.64 | 0.08 | 2.07 | 0.55 | 0 | 0 | 0 | 0 | 0 | 0 | 0 | 0 | 0.05 | 0.12 |
| 2.45 | 0.73 | 1.07 | 0.07 | 1.77 | 0.44 | 0 | 0 | 0 | 0 | 0 | 0.01 | 0.02 | 0 | 0.14 | 1.06 |
| 2.55 | 1.45 | 1.72 | 0.06 | 1.44 | 0.41 | 0 | 0 | 0 | 0 | 0.01 | 0.03 | 0.07 | 0.26 | 0.86 | 3.03 |
| 2.65 | 2.30 | 1.79 | 0.08 | 1.47 | 0.43 | 0 | 0 | 0 | 0 | 0.05 | 0.09 | 0.19 | 0.48 | 1.32 | 4.92 |
| 2.75 | 2.80 | 1.75 | 0.10 | 1.10 | 0.52 | 0 | 0 | 0.11 | 0 | 0.16 | 0.22 | 0.38 | 0.56 | 1.68 | 5.15 |
| 2.85 | 2.71 | 1.79 | 0.14 | 1.12 | 0.60 | 0 | 0.02 | 0 | 0.07 | 0.32 | 0.59 | 0.69 | 0.53 | 2.01 | 4.58 |
| 2.95 | 2.23 | 1.56 | 0.19 | 0.84 | 0.65 | 0 | 0.08 | 0 | 0.19 | 0.59 | 0.80 | 0.90 | 1.09 | 1.79 | 3.47 |
| 3.05 | 1.64 | 1.37 | 0.27 | 0.95 | 0.72 | 0 | 0.20 | 0 | 0.12 | 1.17 | 1.05 | 1.17 | 0.55 | 1.74 | 2.78 |
| 3.15 | 1.20 | 1.44 | 0.34 | 1.01 | 0.79 | 0 | 0.41 | 0.26 | 0.36 | 1.69 | 1.39 | 1.32 | 1.03 | 1.52 | 2.24 |
| 3.25 | 0.95 | 1.19 | 0.47 | 0.79 | 0.81 | 0 | 0.85 | 0.48 | 0.39 | 2.27 | 1.76 | 1.57 | 0.81 | 1.34 | 2.04 |
| 3.35 | 0.77 | 1.16 | 0.58 | 0.91 | 0.89 | 0 | 1.01 | 0.30 | 0.40 | 2.60 | 1.87 | 1.62 | 0.69 | 1.33 | 1.74 |
| 3.45 | 0.69 | 1.01 | 0.68 | 0.90 | 0.98 | 0 | 1.60 | 0.58 | 0.57 | 2.42 | 2.03 | 1.56 | 0.71 | 1.10 | 1.65 |
| 3.55 | 0.67 | 0.92 | 0.81 | 0.84 | 0.96 | 0 | 1.92 | 0.88 | 0.48 | 1.62 | 2.20 | 1.49 | 1.28 | 1.15 | 1.38 |
| 3.65 | 0.68 | 0.96 | 0.90 | 0.91 | 0.93 | 0.26 | 1.99 | 0.45 | 0.54 | 0.92 | 2.22 | 1.32 | 0.70 | 1.04 | 1.18 |
| 3.75 | 0.69 | 0.88 | 0.98 | 0.96 | 0.96 | 0.73 | 2.42 | 0.60 | 0.66 | 0.42 | 2.00 | 1.10 | 1.09 | 1.20 | 1.17 |
| 3.85 | 0.73 | 0.93 | 1.08 | 0.96 | 0.97 | 0 | 2.41 | 0.29 | 0.83 | 0.33 | 1.95 | 0.93 | 0.75 | 0.96 | 1.06 |
| 3.95 | 0.81 | 0.98 | 1.16 | 0.96 | 0.97 | 0.66 | 2.15 | 1.04 | 0.66 | 0.39 | 1.53 | 0.95 | 0.71 | 0.89 | 1.05 |
| 4.05 | 0.81 | 1.03 | 1.23 | 0.99 | 0.97 | 0.84 | 2.26 | 0.67 | 0.81 | 0.35 | 1.40 | 0.88 | 0.62 | 1.01 | 1.02 |
| 4.15 | 0.79 | 0.89 | 1.31 | 0.96 | 1.03 | 0.20 | 2.33 | 0.69 | 0.72 | 0.49 | 1.20 | 0.86 | 1.09 | 0.89 | 0.92 |
| 4.25 | 0.78 | 0.98 | 1.39 | 1.02 | 1.06 | 0.75 | 2.22 | 1.13 | 0.77 | 0.56 | 1.15 | 0.90 | 0.71 | 0.86 | 1.05 |
| 4.35 | 0.79 | 0.99 | 1.40 | 1.07 | 1.11 | 0.18 | 1.68 | 0.99 | 0.66 | 0.67 | 1.02 | 0.85 | 0.72 | 0.83 | 1.00 |
| 4.45 | 0.80 | 1.10 | 1.41 | 1.09 | 1.18 | 0.69 | 1.46 | 0.86 | 0.56 | 0.82 | 1.00 | 0.92 | 0.65 | 0.85 | 1.05 |
| 4.55 | 0.85 | 1.04 | 1.33 | 1.19 | 1.19 | 0.33 | 1.48 | 0.78 | 0.60 | 0.83 | 0.93 | 0.92 | 0.61 | 0.83 | 1.14 |
| 4.65 | 0.90 | 1.11 | 1.24 | 1.23 | 1.17 | 0.79 | 1.48 | 0.91 | 0.73 | 0.89 | 0.90 | 0.87 | 0.71 | 0.82 | 1.14 |
| 4.75 | 0.96 | 1.18 | 1.11 | 1.24 | 1.14 | 0.45 | 1.29 | 0.76 | 0.77 | 0.94 | 0.72 | 0.93 | 0.76 | 0.83 | 1.19 |
| 4.85 | 1.04 | 1.25 | 0.99 | 1.20 | 1.09 | 0.58 | 1.17 | 1.09 | 0.70 | 0.97 | 0.81 | 0.97 | 0.76 | 0.83 | 1.19 |
| 4.95 | 1.08 | 1.33 | 0.93 | 1.26 | 1.02 | 0.84 | 0.98 | 1.08 | 0.73 | 1.04 | 0.75 | 0.91 | 0.84 | 0.92 | 1.20 |
| 5.05 | 1.12 | 1.27 | 0.87 | 1.18 | 0.97 | 0.93 | 0.88 | 0.97 | 0.71 | 1.11 | 0.84 | 1.01 | 0.67 | 1.01 | 1.30 |
| 5.15 | 1.17 | 1.32 | 0.87 | 1.08 | 0.97 | 1.16 | 0.99 | 0.80 | 0.77 | 1.13 | 0.73 | 0.94 | 0.90 | 1.06 | 1.25 |
| 5.25 | 1.16 | 1.33 | 0.85 | 1.03 | 0.91 | 0.50 | 0.93 | 0.96 | 0.75 | 1.09 | 0.89 | 0.96 | 0.53 | 0.93 | 1.29 |
| 5.35 | 1.16 | 1.29 | 0.87 | 1.01 | 0.91 | 0.48 | 0.93 | 0.66 | 0.70 | 1.12 | 0.97 | 0.97 | 0.81 | 0.92 | 1.32 |
| 5.45 | 1.17 | 1.16 | 0.86 | 0.99 | 0.92 | 0.57 | 0.98 | 1.15 | 0.79 | 1.10 | 0.91 | 1.00 | 0.46 | 1.11 | 1.18 |
| 5.55 | 1.14 | 1.18 | 0.88 | 0.92 | 0.93 | 0.78 | 0.83 | 0.86 | 0.77 | 1.12 | 0.92 | 1.03 | 0.80 | 1.11 | 1.21 |
| 5.65 | 1.09 | 1.04 | 0.90 | 0.92 | 0.92 | 0.32 | 0.91 | 1.31 | 0.83 | 1.11 | 0.87 | 1.02 | 0.69 | 1.16 | 1.15 |
| 5.75 | 1.06 | 1.03 | 0.91 | 0.92 | 0.93 | 0.72 | 0.83 | 1.26 | 0.83 | 1.10 | 0.95 | 1.04 | 0.90 | 0.98 | 1.09 |
| 5.85 | 1.03 | 0.96 | 0.93 | 0.87 | 0.98 | 0.70 | 0.91 | 0.85 | 0.75 | 1.17 | 1.05 | 1.00 | 0.72 | 1.05 | 1.07 |
| 5.95 | 0.99 | 0.87 | 0.94 | 0.89 | 0.95 | 0.39 | 0.85 | 0.79 | 0.83 | 1.09 | 0.97 | 1.04 | 1.04 | 1.10 | 1.08 |

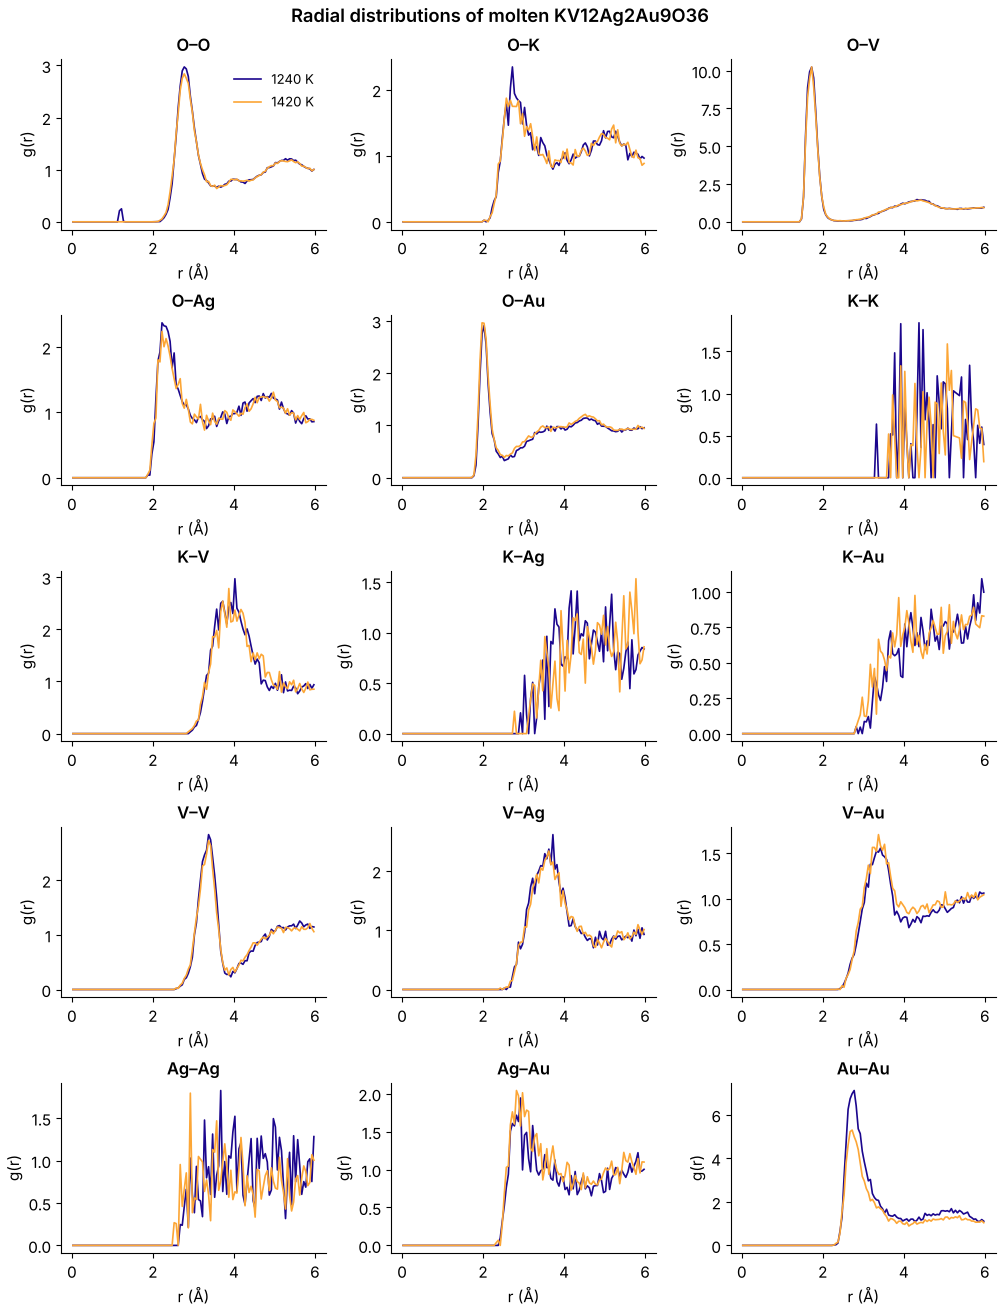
The radial distribution of each pair of elements in molten KV12Ag2Au9O36, at 1240 and 1420 K.

The number of neighbours is the integral of 4πr²ρ g(r) out to the minimum after the first peak, on the finer steps. A peak under 0.8 doesn't count, and a pair is left out unless g(r), smoothed, then falls to under 1 and under 0.6 of the peak within the range gathered.

| T (K) | Pair | Peak (Å) | Height | Minimum (Å) | Of the second round the first | Of the first round the second |
| --- | --- | --- | --- | --- | --- | --- |
| 1240 | O–O | 2.78 | 3.0 | 3.60 | 6.48 | 6.48 |
| 1420 | O–O | 2.78 | 2.8 | 3.60 | 6.62 | 6.62 |
| 1240 | O–K | 2.73 | 2.3 | 3.75 | 0.20 | 7.27 |
| 1420 | O–K | 2.58 | 1.9 | 3.75 | 0.20 | 7.22 |
| 1240 | O–V | 1.73 | 10.2 | 2.50 | 1.36 | 4.08 |
| 1420 | O–V | 1.73 | 10.3 | 2.55 | 1.37 | 4.10 |
| 1240 | O–Ag | 2.23 | 2.4 | 3.35 | 0.28 | 5.12 |
| 1420 | O–Ag | 2.23 | 2.2 | 3.35 | 0.29 | 5.19 |
| 1240 | O–Au | 2.02 | 2.9 | 2.55 | 0.41 | 1.62 |
| 1420 | O–Au | 1.98 | 3.0 | 2.55 | 0.46 | 1.83 |
| 1240 | K–K | 3.93 | 1.8 | 4.25 | 0.06 | 0.06 |
| 1420 | K–K | 5.08 | 1.6 | 5.35 | 0.25 | 0.25 |
| 1240 | K–V | 4.03 | 3.0 | 5.60 | 9.03 | 0.75 |
| 1420 | K–V | 3.88 | 2.8 | 5.75 | 10.12 | 0.84 |
| 1240 | V–V | 3.38 | 2.8 | 3.90 | 2.30 | 2.30 |
| 1420 | V–V | 3.38 | 2.7 | 3.90 | 2.29 | 2.29 |
| 1240 | V–Ag | 3.73 | 2.6 | 4.75 | 0.90 | 5.39 |
| 1420 | V–Ag | 3.62 | 2.3 | 4.90 | 0.98 | 5.88 |
| 1240 | V–Au | 3.43 | 1.6 | 4.20 | 1.91 | 2.54 |
| 1420 | V–Au | 3.38 | 1.7 | 4.15 | 2.09 | 2.78 |
| 1420 | Ag–Ag | 3.58 | 1.5 | 4.00 | 0.30 | 0.30 |
| 1240 | Ag–Au | 2.93 | 1.9 | 4.70 | 2.91 | 0.65 |
| 1420 | Ag–Au | 2.83 | 2.0 | 4.45 | 2.93 | 0.65 |
| 1420 | Au–Au | 2.73 | 5.3 | 4.15 | 4.04 | 4.04 |

The same integral, out to about a covalent bond's length, shows bonds between elements that were given negative nominal charges, which those charges don't allow for. The crystal's are counted for as many atoms. All runs began from one melt, so any beyond the crystal's may have formed while that was made.

| T (K) | Pair | Within (Å) | Bonds in the box |
| --- | --- | --- | --- |
| crystal at rest | O–O | 1.70 | 0.0 |
| 1240 | O–O | 1.70 | 1.0 |

## Diffusion

The mean squared displacement of O, in Å²:

| Time (ps) | 1240 K | 1420 K |
| --- | --- | --- |
| 0.1 | 0.43 | 0.47 |
| 0.2 | 0.80 | 0.86 |
| 0.3 | 1.09 | 1.16 |
| 0.4 | 1.32 | 1.41 |
| 0.7 | 1.79 | 1.97 |
| 1.2 | 2.30 | 2.61 |
| 1.9 | 2.87 | 3.32 |
| 3.1 | 3.73 | 4.35 |
| 5.0 | 4.94 | 5.87 |
| 7.5 | 6.35 | 7.78 |
| 10.0 | 7.59 | 9.67 |
| 12.5 | 8.58 | 11.17 |
| 15.0 | 9.37 | 12.60 |
| 17.5 | 10.30 | 14.25 |
| 20.0 | 10.49 | 15.91 |

The mean squared displacement of K, in Å²:

| Time (ps) | 1240 K | 1420 K |
| --- | --- | --- |
| 0.1 | 0.58 | 0.67 |
| 0.2 | 1.38 | 1.61 |
| 0.3 | 1.95 | 2.30 |
| 0.4 | 2.40 | 2.83 |
| 0.7 | 3.38 | 4.13 |
| 1.2 | 4.69 | 5.61 |
| 1.9 | 6.22 | 7.64 |
| 3.1 | 8.54 | 11.04 |
| 5.0 | 11.88 | 16.09 |
| 7.5 | 14.83 | 21.30 |
| 10.0 | 16.68 | 25.57 |
| 12.5 | 18.91 | 29.71 |
| 15.0 | 19.61 | 32.02 |
| 17.5 | 21.11 | 32.68 |
| 20.0 | 20.84 | 40.15 |

The mean squared displacement of V, in Å²:

| Time (ps) | 1240 K | 1420 K |
| --- | --- | --- |
| 0.1 | 0.18 | 0.20 |
| 0.2 | 0.37 | 0.42 |
| 0.3 | 0.54 | 0.60 |
| 0.4 | 0.68 | 0.75 |
| 0.7 | 0.95 | 1.09 |
| 1.2 | 1.25 | 1.50 |
| 1.9 | 1.59 | 1.96 |
| 3.1 | 2.11 | 2.65 |
| 5.0 | 2.89 | 3.72 |
| 7.5 | 3.84 | 5.10 |
| 10.0 | 4.70 | 6.43 |
| 12.5 | 5.36 | 7.44 |
| 15.0 | 5.82 | 8.44 |
| 17.5 | 6.42 | 9.48 |
| 20.0 | 6.37 | 10.52 |

The mean squared displacement of Ag, in Å²:

| Time (ps) | 1240 K | 1420 K |
| --- | --- | --- |
| 0.1 | 0.24 | 0.28 |
| 0.2 | 0.74 | 0.86 |
| 0.3 | 1.31 | 1.52 |
| 0.4 | 1.86 | 2.15 |
| 0.7 | 3.26 | 3.75 |
| 1.2 | 4.92 | 5.84 |
| 1.9 | 6.94 | 8.35 |
| 3.1 | 9.90 | 12.50 |
| 5.0 | 14.21 | 19.22 |
| 7.5 | 19.31 | 28.11 |
| 10.0 | 25.30 | 37.73 |
| 12.5 | 30.82 | 47.42 |
| 15.0 | 37.48 | 56.64 |
| 17.5 | 45.22 | 68.50 |
| 20.0 | 46.94 | 79.59 |

The mean squared displacement of Au, in Å²:

| Time (ps) | 1240 K | 1420 K |
| --- | --- | --- |
| 0.1 | 0.12 | 0.14 |
| 0.2 | 0.34 | 0.41 |
| 0.3 | 0.56 | 0.68 |
| 0.4 | 0.77 | 0.93 |
| 0.7 | 1.27 | 1.58 |
| 1.2 | 1.87 | 2.41 |
| 1.9 | 2.58 | 3.34 |
| 3.1 | 3.80 | 4.78 |
| 5.0 | 5.80 | 7.07 |
| 7.5 | 8.25 | 9.85 |
| 10.0 | 10.38 | 12.56 |
| 12.5 | 12.31 | 15.74 |
| 15.0 | 13.83 | 18.72 |
| 17.5 | 15.13 | 21.55 |
| 20.0 | 16.40 | 23.73 |

D is a sixth of the slope between a tenth and four tenths of the run, with an error from resampling the atoms. The table has it in 10⁻⁵ cm²/s, which is a tenth of an Å²/ps.

| Element | 1240 K | 1420 K |
| --- | --- | --- |
| O | 0.63 ± 0.05 | 1.09 ± 0.07 |
| K | 1.01 ± 0.24 | 2.41 ± 0.95 |
| V | 0.40 ± 0.05 | 0.74 ± 0.08 |
| Ag | 3.86 ± 1.25 | 6.69 ± 0.99 |
| Au | 1.17 ± 0.15 | 1.89 ± 0.18 |

## Ionic conductivity

If the ions moved independently with their nominal charges, σ would be Σ N q² D / (V kT), which is 16.02 S/cm when q is in e, D in Å²/ps, V in Å³ and kT in eV. At 1240 K that is 16.02 × (144 × 2² × 0.0627 + 4 × 1² × 0.1009 + 48 × 5² × 0.0398 + 8 × 1² × 0.3861 + 36 × 1² × 0.1167)/(4426 × 0.1069) = 3.10 S/cm. Ions that are bound in a complex move together and carry less. So the second value uses the growth of the squared total dipole, Σ q r, between 1 and 3 ps, in the place of 6 t Σ N q² D. Its error is from five blocks.

| T (K) | Independent (S/cm) | Dipole's growth over 6 t V (e²/Å ps) | Together (S/cm) |
| --- | --- | --- | --- |
| 1240 | 3.10 ± 0.22 | 8.57e-3 ± 2.27e-3 | 1.29 ± 0.34 |
| 1420 | 5.05 ± 0.31 | 5.92e-3 ± 1.05e-3 | 0.77 ± 0.14 |

## Viscosity

The viscosity is V/kT times the integral of a shear stress's correlation with itself. Five independent shear stresses were followed, each in two halves of the run, and the error is the standard error of those ten. The table has the integral in mPa s against its upper limit.

| Limit (ps) | 1240 K | 1420 K |
| --- | --- | --- |
| 0.2 | 1.55 ± 0.13 | 1.43 ± 0.10 |
| 0.4 | 2.24 ± 0.24 | 1.88 ± 0.17 |
| 0.6 | 2.83 ± 0.35 | 2.26 ± 0.24 |
| 0.8 | 3.34 ± 0.48 | 2.64 ± 0.32 |
| 1.0 | 3.80 ± 0.58 | 2.87 ± 0.38 |
| 1.2 | 4.28 ± 0.67 | 3.08 ± 0.43 |
| 1.4 | 4.75 ± 0.77 | 3.26 ± 0.48 |
| 1.6 | 5.19 ± 0.86 | 3.43 ± 0.52 |
| 1.8 | 5.56 ± 0.94 | 3.56 ± 0.56 |
| 2.0 | 6.01 ± 1.03 | 3.71 ± 0.61 |
| 2.2 | 6.40 ± 1.14 | 3.86 ± 0.68 |
| 2.4 | 6.70 ± 1.26 | 4.03 ± 0.72 |
| 2.6 | 7.03 ± 1.35 | 4.20 ± 0.76 |
| 2.8 | 7.34 ± 1.44 | 4.38 ± 0.79 |
| 3.0 | 7.67 ± 1.49 | 4.52 ± 0.88 |
| 3.2 | 7.99 ± 1.56 | 4.63 ± 0.93 |
| 3.4 | 8.37 ± 1.63 | 4.75 ± 0.97 |
| 3.6 | 8.78 ± 1.69 | 4.70 ± 1.02 |
| 3.8 | 9.19 ± 1.76 | 4.59 ± 1.07 |
| 4.0 | 9.76 ± 1.86 | 4.53 ± 1.10 |

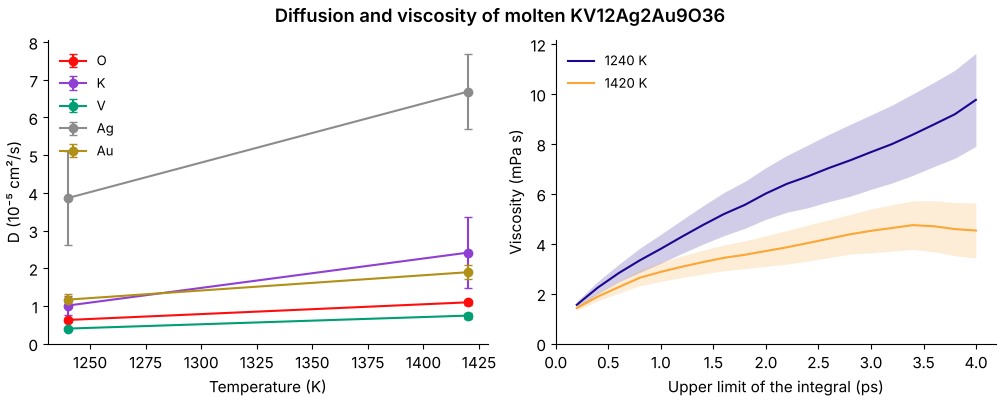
Each element's diffusion coefficient in molten KV12Ag2Au9O36 against temperature (left), and the Green–Kubo integral of its shear stress with its standard error (right). Its noise grows with the limit, so a viscosity is read from the first stretch that rises by under 15%, if there is one, and leaves out any later drift.

Noise grows with the limit, so the value taken is the mean over the first stretch, from 0.6, 1, 1.4 or 2 ps to twice that, in which the integral rises by under 15%. Half that stretch's change is added to its error in quadrature. Failing such a stretch the last is used, and gives only a lower limit if the rise is larger than the error. At 1240 K it is over 7.75 ± 2.38 mPa s, from 2 to 4 ps. At 1420 K it is 4.35 ± 0.96 mPa s, from 2 to 4 ps.
